# Inelastic neutron scattering: KGdAl8O14, polymorph S16

The nominal charges in KGdAl8O14 are K +1, Gd +3, Al +3 and O -2.

The phonons here are calculated in the learned interatomic potential that was used for the structure search.

A neutron that creates a phonon loses that phonon's energy, so the scattering at each momentum transfer Q maps the spectrum. For one mode of angular frequency ω and eigenvector e, the strength is |Σ b·exp(−Q·U·Q/2)·(Q·e)/√m|²·(n + 1)·ħ/(2ω). Σ runs over the primitive cell's N atoms, b is the natural element's coherent scattering length in pymatgen's table, U the atom's mean square displacement, m its mass and n the mode's occupation. The dynamical matrix is taken at Q with the atoms' positions in its phases, so e already holds the phase factor through which the atoms interfere. S(Q, E) is the sum of the strengths in an energy bin, averaged over the directions of Q, and divided by N and by the bin's width. Modes under 0.1 THz are left out.

## Polymorph S16

The phonons are the learned potential's, from a supercell of 3432 atoms. In each of 40 shells of Q, 0.25 1/Å thick, 100 vectors were drawn at random. The table gives S(Q, E) in thousandths of fm² per meV and atom, averaged over ranges of Q in 1/Å. Empty rows are skipped. Below the optical modes the scattering comes from few of the vectors, and is the least sure. Warming fills the low modes, but its thermal factor also weakens every one-phonon line, so the warm spectrum can lie under the cold one at high energies.

| Energy (meV) | 20 K, Q 0 to 2 | 20 K, Q 2 to 4 | 20 K, Q 4 to 6 | 20 K, Q 6 to 8 | 20 K, Q 8 to 10 | 300 K, Q 2 to 10 |
| --- | --- | --- | --- | --- | --- | --- |
| 0.0 to 2.6 | 0.0 | 0.1 | 0.0 | 0.0 | 0.0 | 0.4 |
| 2.6 to 5.2 | 0.0 | 0.7 | 0.6 | 1.8 | 1.9 | 6.7 |
| 5.2 to 7.9 | 0.0 | 1.0 | 3.3 | 9.6 | 16.2 | 28.0 |
| 7.9 to 10.5 | 0.8 | 8.2 | 21.9 | 39.6 | 60.8 | 86.6 |
| 10.5 to 13.1 | 0.3 | 3.7 | 9.8 | 20.1 | 27.3 | 34.4 |
| 13.1 to 15.7 | 0.2 | 2.7 | 8.3 | 20.9 | 25.3 | 29.6 |
| 15.7 to 18.3 | 0.2 | 3.7 | 8.2 | 14.2 | 26.9 | 24.5 |
| 18.3 to 21.0 | 0.3 | 4.5 | 14.9 | 24.8 | 36.7 | 33.9 |
| 21.0 to 23.6 | 0.3 | 4.5 | 12.0 | 26.1 | 33.9 | 29.2 |
| 23.6 to 26.2 | 0.3 | 4.4 | 12.7 | 23.9 | 34.9 | 27.1 |
| 26.2 to 28.8 | 0.4 | 7.2 | 18.3 | 34.1 | 47.9 | 36.8 |
| 28.8 to 31.4 | 0.4 | 6.6 | 16.9 | 32.3 | 46.0 | 33.0 |
| 31.4 to 34.1 | 0.6 | 8.5 | 23.1 | 42.7 | 57.6 | 40.9 |
| 34.1 to 36.7 | 0.7 | 9.5 | 25.7 | 48.8 | 66.6 | 45.3 |
| 36.7 to 39.3 | 0.6 | 9.0 | 24.4 | 44.7 | 63.9 | 41.5 |
| 39.3 to 41.9 | 0.6 | 8.6 | 21.2 | 41.1 | 61.4 | 37.5 |
| 41.9 to 44.5 | 0.7 | 6.5 | 17.4 | 33.8 | 47.0 | 28.9 |
| 44.5 to 47.1 | 0.9 | 8.5 | 22.2 | 42.2 | 63.6 | 36.7 |
| 47.1 to 49.8 | 0.9 | 8.4 | 21.6 | 39.5 | 58.8 | 34.0 |
| 49.8 to 52.4 | 0.8 | 7.0 | 19.4 | 36.3 | 52.6 | 30.2 |
| 52.4 to 55.0 | 0.7 | 7.0 | 19.8 | 35.5 | 49.7 | 29.1 |
| 55.0 to 57.6 | 0.8 | 8.0 | 22.5 | 37.9 | 63.6 | 33.9 |
| 57.6 to 60.2 | 0.7 | 6.8 | 17.1 | 30.6 | 45.3 | 25.3 |
| 60.2 to 62.9 | 0.9 | 6.2 | 15.9 | 29.8 | 46.3 | 24.6 |
| 62.9 to 65.5 | 0.9 | 6.6 | 16.7 | 27.7 | 45.8 | 24.1 |
| 65.5 to 68.1 | 0.9 | 6.2 | 16.4 | 28.4 | 42.6 | 23.1 |
| 68.1 to 70.7 | 0.8 | 4.4 | 11.4 | 19.6 | 31.7 | 16.4 |
| 70.7 to 73.3 | 0.8 | 4.1 | 11.4 | 19.6 | 34.0 | 16.8 |
| 73.3 to 76.0 | 1.0 | 5.3 | 14.6 | 23.1 | 40.7 | 20.3 |
| 76.0 to 78.6 | 0.7 | 3.6 | 9.9 | 16.7 | 26.3 | 13.6 |
| 78.6 to 81.2 | 1.2 | 5.4 | 13.2 | 25.3 | 38.8 | 19.9 |
| 81.2 to 83.8 | 0.7 | 3.1 | 7.5 | 12.6 | 20.4 | 10.4 |
| 83.8 to 86.4 | 0.7 | 2.9 | 7.4 | 15.1 | 23.2 | 11.6 |
| 86.4 to 89.1 | 0.3 | 1.2 | 3.8 | 6.5 | 11.6 | 5.5 |
| 89.1 to 91.7 | 0.5 | 2.9 | 7.4 | 13.3 | 21.8 | 10.8 |
| 91.7 to 94.3 | 0.4 | 2.0 | 5.8 | 10.8 | 17.1 | 8.4 |
| 94.3 to 96.9 | 0.7 | 2.9 | 7.4 | 14.3 | 21.1 | 10.8 |
| 96.9 to 99.5 | 0.8 | 3.2 | 7.1 | 13.0 | 22.3 | 10.8 |
| 99.5 to 102.2 | 0.5 | 1.6 | 4.0 | 9.1 | 12.9 | 6.5 |
| 102.2 to 104.8 | 0.4 | 1.3 | 3.1 | 7.0 | 11.4 | 5.3 |
| 104.8 to 107.4 | 0.4 | 1.8 | 4.0 | 8.6 | 13.2 | 6.4 |
| 107.4 to 110.0 | 0.1 | 0.5 | 1.3 | 2.5 | 3.8 | 1.9 |
| 110.0 to 112.6 | 0.3 | 1.4 | 3.4 | 6.7 | 9.6 | 4.9 |
| 112.6 to 115.3 | 0.0 | 0.0 | 0.0 | 0.0 | 0.1 | 0.0 |

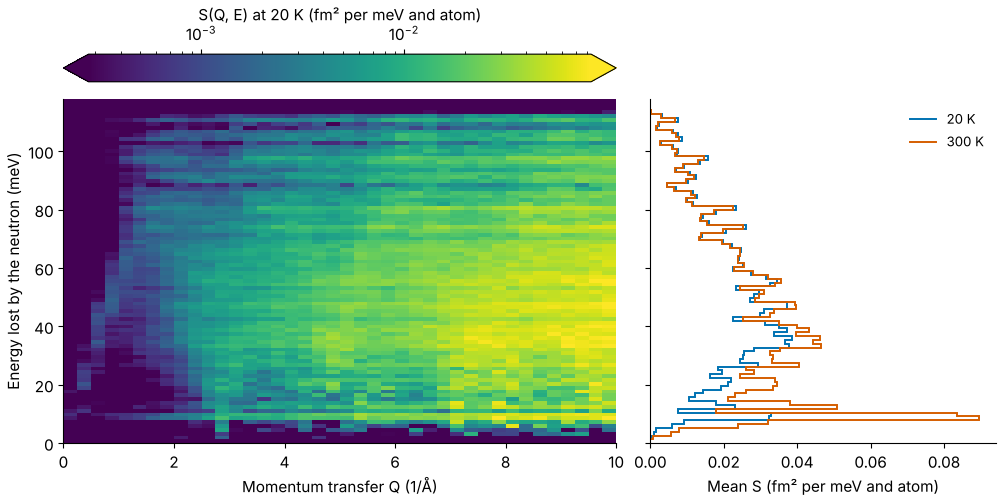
The coherent one-phonon scattering by a powder of S16 at 20 K (left, on a logarithmic scale), and its mean over Q from 2 to 10 1/Å at two temperatures (right). The speckle comes from sampling 100 vectors in each shell of Q.

These are the peaks of the mean spectrum at 20 K. A peak is a bin, 1.31 meV wide, that stands over three combined standard errors above the dip between it and any higher one. The search starts after the first bin that lies wholly above 0.1 THz, and at most the ten highest are listed.

| Energy (meV) | THz | S (fm² per meV and atom) | Standard error of S over ten batches of directions |
| --- | --- | --- | --- |
| 9.8 | 2.38 | 0.0330 | ±0.0013 |
| 12.4 | 3.01 | 0.0230 | ±0.0014 |
| 21.6 | 5.23 | 0.0218 | ±0.0008 |
| 36.0 | 8.71 | 0.0387 | ±0.0010 |
| 38.6 | 9.34 | 0.0372 | ±0.0008 |
| 46.5 | 11.24 | 0.0372 | ±0.0008 |
| 55.7 | 13.46 | 0.0346 | ±0.0007 |
| 60.9 | 14.73 | 0.0253 | ±0.0004 |
| 74.0 | 17.89 | 0.0259 | ±0.0006 |
| 80.5 | 19.48 | 0.0233 | ±0.0006 |

## Limits

The bars cover the sampling alone. Incoherent scattering, absorption, scattering by several phonons and the modes' widths are left out, as is which Q and E an instrument can reach. No separate long-range electric term is added to the phonons, so the splitting of longitudinal from transverse optical modes is missing at Γ and rough near it. Neutrons are strongly absorbed by natural Gd, and that absorption is left out. The potential has no spins, and magnetic scattering is left out. The scattering length of Gd is complex and depends on energy, and one real number is used for it.
